# The orderings of La2GaCu10Si5Sb6 on framework F1

La2GaCu10Si5Sb6 is treated as an alloy, with no charges. This lists ways in which its elements can be arranged on one framework, each relaxed, atoms and cell together. These energies come from a learned interatomic potential, not from DFT, and are for static structures at zero pressure.

Framework F1 was taken from state S1. In its cell of 48 atoms, Si, Cu, Ga, Sb and La share sites, which gives 61156544246790499004097600 arrangements. With the shared sites taken as alike it has space group Cm, and 2 symmetry operations map the cell on itself. 3710 distinct ones were relaxed. A lattice cluster expansion proposed most of them, by importance sampling, but every energy is the potential's own. In 3138 the atoms left the framework as they relaxed. Most random orderings don't keep this framework.

The mean cell, in Å and degrees: a 6.122, b 8.247, c 18.273, α 90.0, β 94.5, γ 109.7
Every site is shared.
The shared sites:
1 0.264 0.816 0.402
2 0.257 0.564 0.617
3 0.081 0.520 0.905
4 0.407 0.602 0.129
5 0.113 0.778 0.763
6 0.498 0.625 0.344
7 0.798 0.949 0.213
8 0.611 0.653 0.823
9 0.956 0.989 0.401
10 0.840 0.960 0.623
11 0.913 0.728 0.305
12 0.051 0.763 0.041
13 0.801 0.700 0.542
14 0.637 0.909 0.495
15 0.216 0.804 0.535
16 0.708 0.677 0.964
17 0.867 0.967 0.069
18 0.461 0.865 0.987
19 0.002 0.750 0.165
20 0.315 0.829 0.260
21 0.418 0.854 0.663
22 0.681 0.670 0.673
23 0.376 0.594 0.485
24 0.793 0.948 0.754
25 0.264 0.316 0.402
26 0.257 0.064 0.617
27 0.081 0.020 0.905
28 0.407 0.102 0.129
29 0.113 0.278 0.763
30 0.498 0.125 0.344
31 0.798 0.449 0.213
32 0.611 0.153 0.823
33 0.956 0.489 0.401
34 0.840 0.460 0.623
35 0.913 0.228 0.305
36 0.051 0.263 0.041
37 0.801 0.200 0.542
38 0.637 0.409 0.495
39 0.216 0.304 0.535
40 0.708 0.177 0.964
41 0.867 0.467 0.069
42 0.461 0.365 0.987
43 0.002 0.250 0.165
44 0.315 0.329 0.260
45 0.418 0.354 0.663
46 0.681 0.170 0.673
47 0.376 0.094 0.485
48 0.793 0.448 0.754

Each line gives the elements on the shared sites in that order, the space group before relaxing if it isn't P1, the number of arrangements that symmetry makes the same as this one, the relaxed volume in Å³/atom, and the energy in meV per atom above the lowest state of La2GaCu10Si5Sb6 that the search found. These are the 100 lowest of the 3710, in no order.

Cu Si La La Sb Sb Sb Sb Sb Si Cu Si Si Cu Cu Cu Cu Sb Cu Ga Cu Cu Cu Cu Cu Si La La Sb Sb Sb Sb Sb Si Cu Si Si Cu Si Cu Cu Sb Cu Si Cu Cu Ga Cu, ×2, 18.13, +20.3
Cu Si La La Sb Sb Sb Sb Sb Si Cu Si Si Cu Si Cu Cu Si Cu Sb Cu Cu Cu Cu Cu Si La La Sb Sb Sb Sb Sb Si Cu Si Si Cu Ga Cu Cu Sb Cu Ga Cu Cu Cu Cu, ×2, 18.09, +18.3
Cu Si La La Sb Si Sb Sb Sb Si Cu Si Si Cu Si Cu Cu Sb Cu Ga Cu Cu Cu Cu Cu Si La La Sb Sb Sb Sb Sb Si Cu Sb Si Cu Si Cu Cu Sb Cu Ga Cu Cu Cu Cu, ×2, 18.08, +12.4
Cu Si La La Sb Sb Sb Sb Sb Si Cu Si Sb Cu Si Cu Cu Si Cu Ga Cu Cu Cu Cu Cu Si La La Sb Sb Sb Sb Sb Si Cu Si Si Cu Si Cu Cu Sb Cu Ga Cu Cu Cu Cu, ×2, 18.08, +13.3
Cu Si La La Cu Sb Sb Sb Sb Si Cu Si Si Cu Si Cu Cu Sb Cu Ga Cu Cu Cu Cu Cu Si La La Sb Sb Sb Sb Sb Si Cu Si Si Cu Si Sb Cu Sb Cu Ga Cu Cu Cu Cu, ×2, 18.07, +6.1, left the framework
Cu Si La La Sb Sb Sb Sb Sb Si Cu Si Si Cu Si Cu Cu Si Cu Ga Cu Cu Cu Cu Cu Si La La Sb Sb Sb Sb Sb Ga Cu Sb Si Cu Si Cu Cu Sb Cu Si Cu Cu Cu Cu, ×2, 18.11, +16.4
Cu Ga La La Sb Sb Sb Sb Sb Si Cu Sb Si Cu Si Cu Cu Sb Cu Si Cu Cu Cu Cu Cu Si La La Sb Sb Sb Sb Sb Si Cu Si Si Cu Si Cu Cu Si Cu Ga Cu Cu Cu Cu, ×2, 18.10, +15.0
Cu Si La La Sb Sb Sb Sb Sb Si Cu Si Si Cu Si Cu Cu Sb Cu Ga Cu Cu Cu Cu Cu Si La La Sb Sb Sb Sb Sb Si Cu Si Si Cu Ga Cu Cu Sb Cu Si Cu Cu Cu Cu, ×2, 18.06, +5.9
Cu Si La La Sb Sb Sb Sb Sb Si Cu Si Si Cu Si Cu Cu Sb Cu Ga Cu Cu Cu Cu Cu Si La La Sb Sb Sb Sb Cu Si Sb Si Si Cu Si Cu Cu Sb Cu Ga Cu Cu Cu Cu, ×2, 18.10, +5.8, left the framework
Cu Sb La La Sb Sb Sb Sb Sb Si Cu Si Si Cu Si Cu Cu Sb Cu Ga Cu Cu Cu Cu Cu Si La La Sb Si Sb Sb Sb Si Cu Si Si Cu Ga Cu Cu Sb Cu Si Cu Cu Cu Cu, ×2, 18.09, +13.4
Cu Sb La La Sb Sb Sb Sb Sb Si Cu Si Si Cu Si Cu Cu Si Cu Si Cu Cu Cu Cu Cu Si La La Sb Sb Sb Sb Sb Si Cu Si Si Cu Ga Cu Cu Sb Cu Ga Cu Cu Cu Cu, ×2, 18.09, +15.2
Cu Si La La Sb Sb Sb Sb Sb Si Cu Si Si Cu Si Cu Cu Sb Cu Si Cu Cu Cu Cu Cu Si La La Sb Sb Sb Sb Sb Ga Cu Si Si Cu Si Cu Cu Sb Cu Ga Cu Cu Cu Cu, ×2, 18.07, +7.7
Cu Si Sb La Sb Sb Sb La Sb Si Cu Si Si Cu Si Cu Cu Sb Cu Ga Cu Cu Cu Cu Cu Si La La Sb Sb Sb Sb Sb Si Cu Si Si Cu Si Cu Cu Sb Cu Ga Cu Cu Cu Cu, ×2, 18.11, +20.5
Cu Si La La Sb Si Sb Sb Sb Si Cu Sb Si Cu Si Cu Cu Sb Cu Si Cu Cu Cu Cu Cu Si La La Sb Sb Sb Sb Sb Si Cu Si Si Cu Ga Cu Cu Sb Cu Ga Cu Cu Cu Cu, ×2, 18.09, +16.4
Cu Si La La Sb Sb Si Sb Sb Si Cu Si Si Cu Sb Cu Cu Sb Cu Ga Cu Cu Cu Cu Cu Si La La Sb Sb Sb Sb Sb Si Cu Si Si Cu Si Cu Cu Sb Cu Ga Cu Cu Cu Cu, ×2, 18.08, +18.0
Cu Si La La Sb Sb Sb Sb Sb Si Cu Si Cu Cu Si Cu Cu Sb Cu Ga Cu Cu Cu Cu Cu Si La La Sb Sb Sb Sb Sb Si Cu Si Si Si Si Cu Cu Sb Cu Ga Cu Cu Cu Cu, ×2, 18.12, +21.3
Cu Si La La Sb Sb Sb Sb Sb Si Cu Si Si Cu Si Cu Cu Sb Cu Ga Cu Cu Cu Cu Cu Si La La Sb Sb Sb Sb Sb Si Cu Si Si Cu Cu Cu Cu Sb Cu Ga Si Cu Cu Cu, ×2, 18.07, +15.3
Cu Si La La Sb Sb Sb Sb Sb Si Cu Sb Si Cu Ga Cu Cu Sb Cu Ga Cu Cu Cu Cu Cu Si La La Sb Sb Sb Sb Sb Si Cu Si Si Cu Si Cu Cu Si Cu Si Cu Cu Cu Cu, ×2, 18.09, +15.7
Cu Si La La Sb Sb Sb Sb Sb Si Cu Si Si Si Cu Cu Cu Sb Cu Ga Cu Cu Cu Cu Cu Sb La La Sb Si Sb Sb Sb Si Cu Si Si Cu Ga Cu Cu Sb Cu Si Cu Cu Cu Cu, ×2, 18.12, +20.0
Cu Si La La Sb Sb Sb Sb Sb Si Cu Si Si Cu Si Cu Cu Sb Cu Ga Cu Cu Cu Cu Cu Si La La Sb Sb Sb Sb Sb Si Cu Si Si Cu Si Cu Cu Sb Cu Cu Cu Ga Cu Cu, ×2, 18.05, +16.5
Cu Si La La Sb Sb Sb Sb Sb Si Cu Si Sb Cu Ga Cu Cu Si Cu Ga Cu Cu Cu Cu Cu Si La La Sb Sb Sb Sb Sb Si Cu Si Si Cu Si Cu Cu Sb Cu Si Cu Cu Cu Cu, ×2, 18.11, +17.1
Cu Si La La Sb Sb Sb Sb Sb Si Cu Si Si Cu Si Cu Cu Sb Cu Ga Cu Cu Cu Cu Cu Sb La La Sb Sb Sb Sb Sb Si Cu Si Si Cu Si Cu Cu Si Cu Ga Cu Cu Cu Cu, ×2, 18.07, +12.6
Cu Si La La Sb Sb Sb Sb Sb Si Cu Sb Si Cu Si Cu Cu Si Cu Ga Cu Cu Cu Cu Cu Si La La Sb Sb Sb Sb Sb Si Cu Si Si Cu Si Cu Cu Sb Cu Ga Cu Cu Cu Cu, ×2, 18.07, +10.7
Cu Si La La Sb Sb Sb Sb Sb Si Cu Si Sb Cu Si Cu Cu Sb Cu Ga Cu Cu Cu Cu Cu Si La La Sb Sb Sb Sb Si Si Cu Si Si Cu Si Cu Cu Sb Cu Ga Cu Cu Cu Cu, ×2, 18.11, +16.4
Cu Si La La Sb Sb Sb Sb Sb Si Cu Si Si Cu Cu Cu Cu Sb Cu Ga Cu Cu Cu Cu Cu Si La La Sb Sb Sb Sb Sb Si Cu Si Si Cu Si Cu Cu Sb Cu Si Ga Cu Cu Cu, ×2, 18.11, +13.9
Cu Si La La Sb Sb Sb Sb Sb Si Cu Si Si Cu Si Cu Cu Sb Cu Si Cu Cu Cu Cu Cu Si La La Sb Sb Sb Sb Sb Si Cu Sb Si Cu Ga Cu Cu Si Cu Ga Cu Cu Cu Cu, ×2, 18.10, +17.4
Cu Si La La Sb Sb Si Sb Sb Si Cu Si Si Cu Si Cu Cu Sb Cu Ga Cu Cu Cu Cu Cu Sb La La Sb Sb Sb Sb Sb Si Cu Si Si Cu Si Cu Cu Sb Cu Ga Cu Cu Cu Cu, ×2, 18.07, +13.5
Cu Si La La Sb Si Sb Sb Sb Si Cu Si Si Cu Ga Cu Cu Sb Cu Sb Cu Cu Cu Cu Cu Si La La Sb Sb Sb Sb Sb Ga Cu Si Si Cu Si Cu Cu Sb Cu Si Cu Cu Cu Cu, ×2, 18.12, +20.4
Cu Si La La Sb Sb Sb Sb Sb Si Cu Si Si Cu Ga Cu Cu Sb Cu Ga Cu Cu Cu Cu Cu Si La La Sb Sb Sb Sb Sb Si Cu Si Si Cu Si Cu Cu Sb Cu Si Cu Cu Cu Cu, ×2, 18.06, +5.8
Cu Si La La Sb Sb Sb Sb Sb Si Cu Si Si Cu Si Cu Cu Sb Cu Ga Cu Cu Cu Cu Cu Si La La Sb Cu Sb Sb Sb Si Cu Si Si Cu Si Cu Cu Sb Sb Ga Cu Cu Cu Cu, ×2, 18.07, +14.9, left the framework
Cu Si La La Sb Sb Sb Sb Sb Si Cu Si Si Cu Si Cu Cu Sb Cu Ga Cu Cu Cu Cu Cu Sb La La Sb Sb Sb Sb Sb Si Cu Si Si Cu Ga Cu Cu Si Cu Si Cu Cu Cu Cu, ×2, 18.09, +15.1
Cu Si La La Sb Sb Sb Sb Sb Si Cu Si Si Cu Si Cu Cu Sb Cu Ga Cu Cu Cu Cu Cu Si La La Sb Sb Sb Sb Sb Si Ga Si Si Cu Si Cu Cu Sb Cu Cu Cu Cu Cu Cu, ×2, 18.08, +6.8
Cu Si La La Sb Sb Sb Sb Sb Si Cu Si Si Cu Si Cu Cu Sb Cu Si Cu Cu Cu Cu Cu Si La La Sb Sb Sb Sb Sb Si Cu Si Si Cu Cu Cu Cu Sb Cu Ga Ga Cu Cu Cu, ×2, 18.10, +14.0
Cu Si La La Sb Sb Sb Sb Sb Si Cu Si Si Cu Si Cu Cu Sb Cu Ga Cu Cu Cu Cu Cu Si La La Sb Sb Sb Cu Sb Si Cu Si Si Cu Si Cu Cu Sb Cu Ga Cu Cu Cu Sb, ×2, 18.04, +11.5, left the framework
Cu Si La La Sb Sb Sb Sb Sb Si Cu Si Si Cu Si Cu Cu Sb Cu Cu Cu Cu Cu Cu Cu Si La La Sb Sb Sb Sb Sb Si Cu Si Si Ga Si Cu Cu Sb Cu Ga Cu Cu Cu Cu, ×2, 18.08, +14.2
Cu Si La La Sb Sb Sb Sb Sb Cu Cu Si Si Cu Si Cu Cu Sb Cu Ga Cu Si Cu Cu Cu Si La La Sb Sb Sb Sb Sb Si Cu Si Si Cu Si Cu Cu Sb Cu Ga Cu Cu Cu Cu, ×2, 18.07, +20.8
Cu Si La La Sb Si Sb Sb Sb Si Cu Si Si Cu Si Cu Cu Sb Cu Ga Cu Cu Cu Cu Cu Si La La Sb Sb Sb Sb Sb Si Cu Si Si Cu Sb Cu Cu Sb Cu Ga Cu Cu Cu Cu, ×2, 18.09, +16.2
Cu Si La La Sb Sb Sb Sb Sb Ga Cu Si Si Cu Si Cu Cu Sb Cu Si Cu Cu Cu Cu Cu Si La La Sb Sb Sb Sb Sb Si Cu Si Si Cu Ga Cu Cu Sb Cu Si Cu Cu Cu Cu, ×2, 18.12, +12.4
Cu Ga La La Sb Sb Sb Sb Sb Si Cu Si Si Cu Si Cu Cu Sb Cu Ga Cu Cu Cu Cu Cu Si La La Sb Sb Sb Sb Sb Si Cu Sb Si Cu Si Cu Cu Si Cu Si Cu Cu Cu Cu, ×2, 18.11, +17.0
Cu Cu La La Sb Sb Sb Sb Sb Si Cu Si Si Cu Si Cu Cu Sb Cu Si Si Cu Cu Cu Cu Cu La La Sb Sb Sb Sb Sb Si Cu Si Si Cu Si Cu Cu Sb Cu Ga Ga Cu Cu Cu, ×2, 18.11, +20.8
Cu Si La La Sb Sb Sb Sb Sb Si Cu Si Si Cu Si Cu Cu Sb Cu Cu Cu Cu Cu Cu Cu Si La La Sb Sb Sb Sb Sb Si Cu Si Si Cu Si Cu Ga Sb Cu Ga Cu Cu Cu Cu, ×2, 18.02, +17.5
Cu Si La La Sb Sb Sb Sb Sb Si Cu Si Si Cu Si Cu Cu Sb Cu Si Cu Cu Cu Cu Cu Ga La La Sb Sb Sb Sb Sb Si Cu Si Si Cu Si Cu Cu Sb Cu Ga Cu Cu Cu Cu, ×2, 18.07, +5.9
Cu Si La La Sb Sb Sb Sb Sb Si Cu Si Si Cu Si Cu Cu Sb Cu Si Cu Cu Cu Cu Cu Si La La Sb Sb Sb Sb Sb Si Cu Si Ga Cu Si Cu Cu Sb Cu Ga Cu Cu Cu Cu, ×2, 18.07, +7.2
Cu Si La La Sb Sb Sb Sb Sb Si Cu Si Si Ga Si Cu Cu Sb Cu Cu Cu Cu Cu Cu Cu Si La La Sb Sb Sb Sb Sb Si Cu Si Si Cu Si Cu Cu Sb Cu Ga Cu Cu Cu Cu, ×2, 18.08, +15.1
Cu Si Cu La Sb Sb Sb Sb Sb Si Cu Si Si Cu Si Cu Cu Sb Cu Ga Cu Cu Cu Cu Cu Si La La Sb Sb Sb Sb Sb Si Cu Si Si Cu Si La Cu Sb Cu Ga Cu Cu Cu Cu, ×2, 18.04, +6.6, left the framework
Cu Cu La La Sb Sb Sb Sb Sb Si Cu Si Si Cu Si Cu Cu Sb Cu Si Cu Cu Cu Cu Cu Si La La Sb Sb Sb Sb Sb Si Cu Si Si Cu Ga Cu Cu Sb Cu Ga Si Cu Cu Cu, ×2, 18.10, +20.3
Cu Si La La Sb Sb Sb Sb Sb Si Cu Sb Si Cu Si Cu Cu Sb Cu Ga Cu Cu Cu Cu Cu Si La La Sb Sb Sb Sb Sb Si Cu Si Si Cu Ga Cu Cu Si Cu Si Cu Cu Cu Cu, ×2, 18.09, +15.8
Cu Ga La La Sb Sb Sb Sb Sb Si Cu Si Si Cu Si Cu Cu Sb Cu Si Cu Cu Cu Cu Cu Si La La Sb Sb Sb Sb Sb Si Cu Si Si Cu Si Cu Cu Sb Cu Ga Cu Cu Cu Cu, ×2, 18.07, +5.8
Cu Si La La Sb Sb Sb Sb Sb Si Cu Si Si Cu Si Cu Cu Sb Cu Ga Cu Cu Cu Cu Cu Ga La La Sb Sb Sb Sb Sb Si Cu Sb Si Cu Si Cu Cu Si Cu Si Cu Cu Cu Cu, ×2, 18.11, +17.0
Cu Si La La Sb Sb Sb Sb Sb Si Cu Si Si Cu Si Cu Cu Sb Cu Ga Cu Cu Cu Cu Cu Si La La Sb Sb Sb Sb Sb Si Cu Ga Si Cu Si Cu Cu Sb Cu Si Cu Cu Cu Cu, ×2, 18.07, +10.6
Cu Si La La Sb Si Sb Sb Sb Sb Cu Si Si Cu Si Cu Cu Sb Cu Ga Cu Cu Cu Cu Cu Si La La Sb Sb Sb Sb Sb Si Cu Si Si Cu Si Cu Cu Sb Cu Ga Cu Cu Cu Cu, ×2, 18.09, +16.5
Cu Si La La Sb Si Sb Sb Sb Si Cu Sb Si Cu Ga Cu Cu Sb Cu Si Cu Cu Cu Cu Cu Si La La Sb Sb Sb Sb Sb Si Cu Si Si Cu Si Cu Cu Sb Cu Ga Cu Cu Cu Cu, ×2, 18.09, +16.5
Cu Si La La Sb Sb Sb Sb Sb Si Cu Si Si Cu Si Cu Cu Sb Cu Ga Cu Cu Cu Cu Ga Si La La Sb Sb Sb Sb Sb Si Cu Si Si Cu Si Cu Cu Sb Cu Cu Cu Cu Cu Cu, ×2, 18.06, +19.1
Cu Cu La La Sb Sb Sb Sb Sb Si Cu Si Si Cu Si Cu Cu Sb Cu Ga Cu Cu Cu Cu Cu Si La La Sb Sb Sb Sb Sb Si Cu Si Si Cu Si Cu Cu Sb Cu Si Ga Cu Cu Cu, ×2, 18.11, +16.7
Cu Si La La Sb Sb Sb Sb Sb Si Cu Si Si Cu Si Cu Cu Sb Cu Ga Cu Cu Cu Cu Cu Si La La Sb Sb Sb Sb Sb Si Cu Si Si Cu Si Cu Cu Sb Cu Ga Cu Cu Cu Cu, Cm, ×1, 18.03, 0.0
Cu Si La La Sb Sb Sb Sb Sb Si Cu Si Si Cu Si Cu Cu Sb Cu Si Cu Cu Cu Cu Cu Si La La Sb Sb Sb Sb Sb Si Cu Si Si Cu Cu Cu Cu Sb Cu Ga Cu Cu Ga Cu, ×2, 18.12, +18.8
Cu Cu La La Sb Sb Sb Sb Sb Si Cu Si Si Cu Si Cu Cu Sb Cu Ga Cu Si Cu Cu Cu Si La La Sb Sb Sb Sb Sb Si Cu Si Si Cu Si Cu Cu Sb Cu Ga Cu Cu Cu Cu, ×2, 18.08, +20.6
Cu Ga La La Sb Sb Sb Sb Sb Si Cu Si Si Cu Si Cu Cu Si Cu Ga Cu Cu Cu Cu Cu Si La La Sb Sb Sb Sb Sb Si Cu Sb Si Cu Si Cu Cu Sb Cu Si Cu Cu Cu Cu, ×2, 18.10, +14.9
Cu Si La La Sb Sb Sb Sb Sb Si Cu Si Sb Cu Si Cu Cu Si Cu Ga Cu Cu Cu Cu Cu Si La La Sb Sb Sb Sb Sb Si Cu Si Si Cu Ga Cu Cu Sb Cu Si Cu Cu Cu Cu, ×2, 18.11, +18.8
Cu Si La La Sb Sb Sb Sb Sb Si Cu Si Si Cu Si Cu Cu Sb Cu Ga Cu Cu Si Cu Cu Si La La Sb Sb Sb Sb Sb Si Cu Si Si Cu Cu Cu Cu Sb Cu Ga Cu Cu Cu Cu, ×2, 18.09, +21.5
Cu Si La La Sb Si Sb Sb Sb Si Cu Si Si Cu Si Cu Cu Sb Cu Ga Cu Cu Cu Cu Cu Si La La Sb Sb Sb Sb Sb Si Cu Sb Si Cu Ga Cu Cu Sb Cu Si Cu Cu Cu Cu, ×2, 18.10, +16.6
Cu Si La La Sb Sb Sb Sb Sb Si Cu Si Si Cu Si Cu Cu Sb Cu Ga Cu Cu Cu Cu Cu Cu La La Sb Sb Sb Sb Sb Si Cu Si Si Cu Si Cu Cu Sb Cu Si Ga Cu Cu Cu, ×2, 18.11, +17.6
Cu Si La La Sb Sb Sb Sb Sb Si Cu Si Si Cu Si Cu Cu Sb Cu Ga Cu Cu Cu Cu Cu Si La La Sb Sb Sb Sb Sb Si Cu Sb Si Cu Ga Cu Cu Si Cu Si Cu Cu Cu Cu, ×2, 18.10, +17.0
Cu Si La La Sb Sb Sb Sb Sb Si Cu Si Si Cu Si Cu Cu Sb Cu Ga Cu Cu Cu Cu Cu Si La La Sb Sb Sb Sb Sb Si Cu Si Si Cu Cu Cu Cu Sb Cu Ga Cu Cu Si Cu, ×2, 18.09, +19.1
Cu Si La La Sb Sb Sb Sb Sb Si Cu Si Si Cu Si Cu Cu Si Cu Ga Cu Cu Cu Cu Cu Si La La Sb Sb Sb Sb Sb Si Cu Si Si Cu Sb Cu Cu Sb Cu Ga Cu Cu Cu Cu, ×2, 18.09, +17.2
Cu Si La La Sb Sb Sb Sb Sb Si Cu Si Si Cu Si Cu Cu Sb Cu Ga Cu Cu Cu Cu Cu Si La La Sb Sb Sb Cu Sb Si Cu Si Si Cu Si Sb Cu Sb Cu Ga Cu Cu Cu Cu, ×2, 18.02, +3.2, left the framework
Cu Si La La Sb Sb Sb Sb Sb Si Cu Sb Si Cu Si Cu Cu Sb Cu Ga Cu Cu Cu Cu Cu Ga La La Sb Sb Sb Sb Sb Si Cu Si Si Cu Si Cu Cu Si Cu Si Cu Cu Cu Cu, ×2, 18.10, +15.7
Cu Si La La Sb Sb Sb Sb Sb Si Cu Si Si Cu Si Cu Cu Sb Ga Cu Cu Cu Cu Cu Cu Si La La Sb Sb Sb Sb Sb Si Cu Si Si Cu Si Cu Cu Sb Cu Ga Cu Cu Cu Cu, ×2, 18.05, +10.9
Cu Si La La Sb Sb Sb Sb Sb Si Cu Si Si Cu Cu Cu Cu Sb Cu Si Ga Cu Cu Cu Cu Si La La Sb Sb Sb Sb Sb Si Cu Si Si Cu Si Cu Cu Sb Cu Ga Cu Cu Cu Cu, ×2, 18.09, +14.3
Cu Si La La Sb Sb Sb Sb Sb Si Cu Si Si Cu Si Cu Cu Sb Cu Ga Ga Cu Cu Cu Cu Cu La La Sb Sb Sb Sb Sb Si Cu Si Si Cu Si Cu Cu Sb Cu Si Cu Cu Cu Cu, ×2, 18.11, +16.7
Cu Si La La Sb Sb Sb Sb Sb Si Cu Si Si Si Cu Cu Cu Sb Cu Ga Cu Cu Cu Cu Cu Si La La Sb Sb Sb Sb Sb Si Cu Si Si Cu Si Cu Cu Sb Cu Ga Cu Cu Cu Cu, ×2, 18.07, +12.7
Cu Si La La Sb Sb Sb Sb Sb Si Cu Si Si Cu Si Cu Cu Sb Cu Ga Cu Cu Cu Cu Cu Si La La Sb Sb Sb Sb Sb Ga Cu Si Si Cu Si Cu Cu Sb Cu Si Cu Cu Cu Cu, ×2, 18.07, +7.6
Cu Si La La Sb Sb Sb Sb Sb Si Cu Si Si Cu Si Cu Cu Sb Cu Ga Cu Cu Cu Cu Cu Sb La La Si Sb Sb Sb Sb Si Cu Si Si Cu Si Cu Cu Sb Cu Ga Cu Cu Cu Cu, ×2, 18.14, +21.4
Cu Si La La Sb Sb Sb Sb Sb Si Cu Si Si Cu Si Cu Cu Sb Cu Cu Cu Cu Cu Cu Cu Si La La Sb Sb Sb Sb Sb Si Ga Si Si Cu Si Cu Cu Sb Cu Ga Cu Cu Cu Cu, ×2, 18.10, +12.3
Cu Si La La Sb Sb Sb Sb Sb Si Cu Si Si Cu Si Cu Cu Sb Cu Ga Cu Cu Cu Cu Cu Si La La Sb Sb Sb Sb Sb Si Cu Si Si Cu Sb Cu Cu Si Cu Ga Cu Cu Cu Cu, ×2, 18.09, +17.2
Cu Si La La Sb Sb Sb Sb Sb Si Cu Si Si Cu Si Cu Cu Sb Cu Si Cu Cu Cu Cu Cu Si La La Sb Sb Sb Sb Sb Si Cu Sb Si Cu Si Cu Cu Ga Cu Ga Cu Cu Cu Cu, ×2, 18.08, +19.5
Cu Si La La Sb Sb Sb Sb Sb Si Cu Si Si Cu Si Cu Cu Sb Cu Ga Cu Cu Cu Cu Cu Si La La Sb Sb Sb Sb Cu Si Cu Si Si Sb Si Cu Cu Sb Cu Ga Cu Cu Cu Cu, ×2, 18.12, +19.5
Cu Si La La Sb Cu Sb Sb Sb Si Cu Si Si Cu Si Cu Cu Sb Cu Ga Cu Cu Cu Cu Cu Si La La Sb Sb Sb Sb Sb Si Cu Si Si Cu Si Cu Cu Sb Sb Ga Cu Cu Cu Cu, ×2, 18.13, +20.4, left the framework
Cu Si La La Sb Sb Sb Sb Sb Si Cu Si Si Cu Si Cu Cu Sb Cu Ga Cu Cu Cu Cu Cu Si La La Sb Sb Sb Sb Sb Si Cu Si Si Cu Si Cu Ga Sb Cu Cu Cu Cu Cu Cu, ×2, 18.02, +17.6
Cu Sb La La Sb Si Sb Sb Sb Si Cu Si Si Cu Si Cu Cu Sb Cu Si Cu Cu Cu Cu Cu Si La La Sb Sb Sb Sb Sb Si Cu Si Si Cu Ga Cu Cu Sb Cu Ga Cu Cu Cu Cu, ×2, 18.09, +13.3
Cu Si La La Sb Sb Sb Sb Sb Si Cu Si Si Cu Si Cu Cu Sb Cu Ga Cu Cu Ga Cu Cu Si La La Sb Sb Sb Sb Sb Si Cu Si Si Cu Si Cu Cu Sb Cu Cu Cu Cu Cu Cu, ×2, 18.07, +20.4
Cu Si La La Sb Sb Sb Sb Sb Si Cu Si Si Cu Si Cu Cu Sb Cu Sb Cu Cu Cu Cu Cu Si La La Sb Ga Sb Sb Sb Si Cu Si Si Cu Si Cu Cu Sb Cu Ga Cu Cu Cu Cu, ×2, 18.03, +4.9
Cu Si La La Sb Sb Sb Sb Sb Si Cu Si Si Cu Si Cu Cu Sb Cu Cu Cu Cu Cu Cu Cu Si La La Sb Sb Sb Sb Sb Si Cu Si Si Cu Si Cu Cu Sb Cu Ga Ga Cu Cu Cu, ×2, 18.05, +10.8
Cu Ga La La Sb Sb Sb Sb Sb Si Cu Si Si Cu Si Cu Cu Sb Cu Ga Cu Cu Cu Cu Cu Si La La Sb Si Sb Sb Sb Si Cu Sb Si Cu Si Cu Cu Sb Cu Si Cu Cu Cu Cu, ×2, 18.09, +16.3
Cu Sb La La Sb Sb Sb Sb Sb Si Cu Si Si Cu Ga Cu Cu Sb Cu Ga Cu Cu Cu Cu Cu Si La La Sb Sb Sb Sb Sb Si Cu Si Si Cu Si Cu Cu Si Cu Si Cu Cu Cu Cu, ×2, 18.09, +15.1
Cu Si La La Sb Si Sb Sb Sb Si Cu Sb Si Cu Ga Cu Cu Sb Cu Ga Cu Cu Cu Cu Cu Si La La Sb Sb Sb Sb Sb Si Cu Si Si Cu Si Cu Cu Sb Cu Si Cu Cu Cu Cu, ×2, 18.10, +16.6
Cu Si La La Sb Sb Sb Sb Sb Si Cu Ga Si Cu Si Cu Cu Sb Cu Ga Cu Cu Cu Cu Cu Si La La Sb Sb Sb Sb Sb Si Cu Si Si Cu Si Cu Cu Sb Cu Si Cu Cu Cu Cu, ×2, 18.07, +10.6
Cu Si La La Sb Sb Sb Sb Sb Si Cu Si Si Cu Si Cu Cu Si Cu Si Cu Cu Cu Cu Cu Si La La Sb Sb Sb Sb Sb Si Cu Si Sb Cu Ga Cu Cu Sb Cu Ga Cu Cu Cu Cu, ×2, 18.11, +17.2
Cu Si La La Sb Si Sb Sb Sb Si Cu Si Si Cu Si Cu Cu Sb Cu Sb Cu Cu Cu Cu Cu Si La La Sb Sb Sb Sb Sb Si Cu Si Si Cu Ga Cu Cu Sb Cu Ga Cu Cu Cu Cu, ×2, 18.05, +13.3
Cu Si La La Sb Sb Sb Sb Sb Si Cu Si Si Cu Si Cu Cu Si Cu Ga Cu Cu Cu Cu Cu Si La La Sb Sb Sb Sb Sb Si Cu Sb Si Cu Si Cu Cu Sb Cu Ga Cu Cu Cu Cu, ×2, 18.07, +8.8
Cu Sb La La Sb Sb Sb Sb Sb Si Cu Si Si Cu Si Cu Cu Sb Cu Ga Cu Cu Cu Cu Cu Si La La Sb Sb Sb Sb Si Si Cu Si Si Cu Si Cu Cu Sb Cu Ga Cu Cu Cu Cu, ×2, 18.10, +18.1
Cu Si La La Sb Sb Sb Sb Sb Si Cu Si Si Cu Si Cu Cu Sb Cu Ga Cu Cu Cu Cu Cu Si La La Sb Cu Sb Sb Sb Si Sb Si Si Cu Si Cu Cu Sb Cu Ga Cu Cu Cu Cu, ×2, 18.21, +21.3
Cu Sb La La Sb Sb Sb Sb Sb Si Cu Si Si Cu Ga Cu Cu Si Cu Ga Cu Cu Cu Cu Cu Si La La Sb Sb Sb Sb Sb Si Cu Si Si Cu Si Cu Cu Sb Cu Si Cu Cu Cu Cu, ×2, 18.09, +15.1
Cu Si La La Sb Sb Sb Sb Sb Si Cu Si Si Cu Si Cu Cu Sb Cu Ga Cu Cu Cu Cu Cu Si La La Sb Sb Si Sb Sb Si Cu Si Sb Cu Si Cu Cu Sb Cu Ga Cu Cu Cu Cu, ×2, 18.07, +14.0
Cu Si La La Sb Sb Sb Sb Sb Si Cu Si Si Cu Ga Cu Cu Si Cu Ga Cu Cu Cu Cu Cu Si La La Sb Sb Sb Sb Sb Si Cu Sb Si Cu Si Cu Cu Sb Cu Si Cu Cu Cu Cu, ×2, 18.10, +14.8
Cu Si La La Sb Sb Sb Sb Sb Si Cu Si Si Cu Cu Cu Cu Sb Cu Ga Cu Cu Cu Cu Cu Si La La Sb Sb Sb Sb Sb Si Cu Si Si Cu Si Cu Cu Sb Cu Ga Si Cu Cu Cu, ×2, 18.08, +16.0
Cu Si La La Sb Sb Sb Sb Sb Si Cu Sb Si Cu Si Cu Cu Si Cu Si Cu Cu Cu Cu Cu Si La La Sb Sb Sb Sb Sb Si Cu Si Si Cu Ga Cu Cu Sb Cu Ga Cu Cu Cu Cu, ×2, 18.10, +16.9
Cu Sb La La Sb Sb Sb Sb Sb Si Cu Si Si Cu Si Cu Cu Sb Cu Ga Cu Cu Cu Cu Cu Si La La Sb Sb Sb Sb Sb Si Cu Si Si Cu Si Cu Cu Si Cu Ga Cu Cu Cu Cu, ×2, 18.07, +12.4
Cu Si La La Sb Sb Sb Sb Sb Ga Cu Sb Si Cu Si Cu Cu Sb Cu Ga Cu Cu Cu Cu Cu Si La La Sb Sb Sb Sb Sb Si Cu Si Si Cu Si Cu Cu Si Cu Si Cu Cu Cu Cu, ×2, 18.10, +17.5
Cu Cu La La Sb Sb Sb Sb Sb Si Cu Si Si Cu Si Cu Cu Sb Cu Si Ga Cu Cu Cu Cu Cu La La Sb Sb Sb Sb Sb Si Cu Si Si Cu Si Cu Cu Sb Cu Ga Si Cu Cu Cu, ×2, 18.11, +20.8

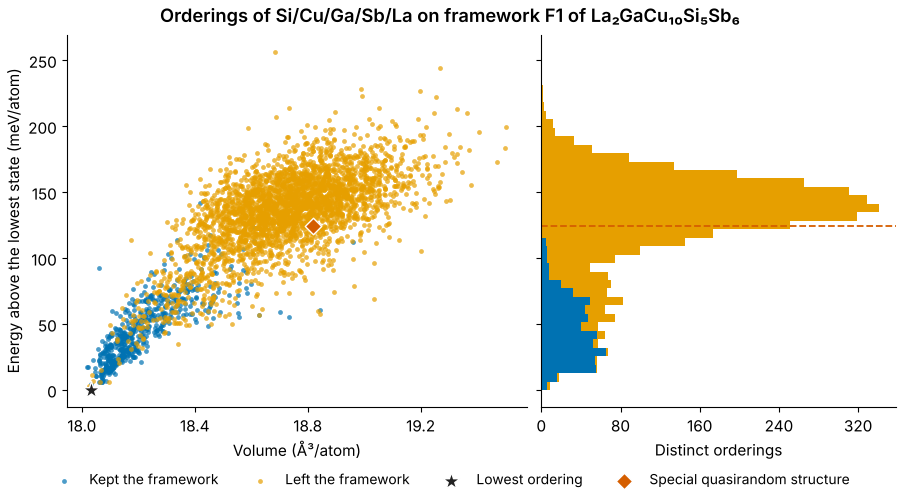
A sample of 3,710 orderings of Si/Cu/Ga/Sb/La in the 48-atom cell of framework F1, weighted towards low energies, lies from 0.0 to +256.6 meV/atom once relaxed. The special quasirandom structure lies at +124.7. In 3,138 the atoms left the framework.
